# Phonon polaritons: Al2ZnW3O13, polymorph F2

The nominal charges in Al2ZnW3O13 are Al +3, Zn +2, W +6 and O -2.

The state of this polymorph that was run is F2-1.

The modes are from r²SCAN+rVV10, and the response to a field from r²SCAN, in our DFT code.

Light and a polar vibration of the same frequency mix into a phonon polariton. Its wave vector is k = 2πν√ε(ν), where ε(ν) is ε∞ plus each mode's S/(ν₀² − ν²). The strengths S follow from the Born charges and the modes, and are printed in the log of the infrared spectrum.

With ε∞ of 4.220, 4.109 and 4.122 along x, y and z, and without damping, these give the following. A dash marks a negative permittivity, at which no wave travels. Only the diagonal is used, which is approximate in a crystal of this low symmetry.

| cm⁻¹ | ε xx | ε yy | ε zz | k/2π along x, y, z's fields (cm⁻¹) |
| --- | --- | --- | --- | --- |
| 15.4 | 16.80 | 14.05 | 12.48 | 63 58 54 |
| 30.4 | 17.19 | 14.23 | 12.58 | 126 115 108 |
| 45.4 | 18.21 | 14.57 | 12.78 | 194 173 162 |
| 60.4 | 25.59 | 15.24 | 13.38 | 306 236 221 |
| 75.4 | 13.87 | 16.19 | 12.98 | 281 303 272 |
| 90.4 | 12.67 | 10.96 | 12.12 | 322 299 315 |
| 105.4 | 39.99 | 32.21 | 17.58 | 667 598 442 |
| 120.4 | 15.53 | 13.64 | 15.36 | 475 445 472 |
| 135.4 | 18.35 | 14.53 | 16.07 | 580 516 543 |
| 150.4 | 18.48 | 14.01 | 11.85 | 647 563 518 |
| 165.4 | 25.93 | 15.11 | 18.55 | 842 643 712 |
| 180.4 | -46.28 | 16.53 | 12.26 | – 734 632 |
| 195.4 | 18.28 | 71.14 | 84.21 | 836 1648 1793 |
| 210.4 | 129.98 | 186.16 | 63.62 | 2399 2871 1678 |
| 225.4 | -31.61 | -23.76 | -14.00 | – – – |
| 240.4 | 25.81 | 1.38 | -7.18 | 1221 283 – |
| 255.4 | 20.33 | -4.85 | 10.52 | 1152 – 828 |
| 270.4 | -3.02 | 3.11 | 9.24 | – 477 822 |
| 285.4 | -31.96 | -28.01 | -118.22 | – – – |
| 300.4 | 10.49 | 16.31 | 13.10 | 973 1213 1087 |
| 315.4 | 5.22 | 10.00 | 19.27 | 720 997 1385 |
| 330.4 | 1.43 | 60.79 | 22.28 | 395 2576 1560 |
| 345.4 | 21.66 | 40.08 | 18.62 | 1607 2187 1491 |
| 360.4 | 3.08 | 5.79 | 14.40 | 633 867 1368 |
| 375.4 | -22.68 | -3.55 | -90.57 | – – – |
| 390.4 | 3.16 | -388.17 | -324.39 | 694 – – |
| 405.4 | 21.46 | -8.78 | -3.54 | 1878 – – |
| 420.4 | -27.54 | -47.68 | 4.87 | – – 927 |
| 435.4 | -25.66 | -8.14 | -0.34 | – – – |
| 450.4 | -60.34 | 10.97 | -5.34 | – 1492 – |
| 465.4 | -3.66 | 2.51 | -2.85 | – 738 – |
| 480.4 | 12.50 | 11.19 | 0.24 | 1698 1607 235 |
| 495.4 | -15440.91 | -21577.52 | -28088.37 | – – – |
| 510.4 | -1.20 | -9.43 | 4.12 | – – 1036 |
| 525.4 | 0.62 | 0.65 | 3.03 | 412 425 914 |
| 540.4 | 3.09 | -3.62 | 1.84 | 950 – 734 |
| 555.4 | -4.27 | 5.32 | 8.91 | – 1281 1658 |
| 570.4 | -431.03 | -778.90 | 4.09 | – – 1154 |
| 585.4 | 6.74 | 4.65 | 10.00 | 1520 1262 1851 |
| 600.4 | 3.21 | 2.20 | 19.87 | 1076 890 2677 |
| 615.4 | 7.35 | 11.91 | 44.61 | 1668 2124 4110 |
| 630.4 | 7.62 | 4.88 | -3.64 | 1740 1392 – |
| 645.4 | -10.58 | -4.92 | -12.22 | – – – |
| 660.4 | -3.99 | 0.53 | -6.26 | – 480 – |
| 675.4 | -0.38 | 13.19 | -2.03 | – 2453 – |
| 690.4 | 0.29 | 1.52 | -0.66 | 371 852 – |
| 705.4 | -0.76 | -1.19 | 1.00 | – – 706 |
| 720.4 | -0.03 | 1.37 | 1.02 | – 844 726 |
| 735.4 | 2.49 | 3.96 | 4.81 | 1160 1464 1612 |
| 750.4 | -2.20 | -20.71 | -3.04 | – – – |
| 765.4 | -0.14 | 3.48 | 2.47 | – 1428 1204 |
| 780.4 | 1.43 | 7.57 | 5.19 | 932 2147 1778 |
| 795.4 | -1.35 | -32.72 | -17.92 | – – – |
| 810.4 | 0.66 | -7.07 | 2.44 | 657 – 1266 |
| 825.4 | 2.87 | -0.47 | 6.65 | 1398 – 2128 |
| 840.4 | 2.13 | 0.89 | 1.73 | 1227 795 1106 |
| 855.4 | -0.13 | 2.39 | 4.68 | – 1321 1851 |
| 870.4 | 1.57 | 12.99 | 32.26 | 1092 3137 4943 |
| 885.4 | 2.38 | -2.02 | -6.81 | 1366 – – |
| 900.4 | 1.40 | 0.69 | -4.47 | 1064 748 – |
| 915.4 | 2.65 | 2.60 | -0.53 | 1489 1477 – |
| 930.4 | 3.69 | 27.17 | 19.57 | 1786 4850 4116 |
| 945.4 | 8.58 | 6.23 | -0.33 | 2769 2360 – |
| 960.4 | 5.04 | 1.44 | 0.85 | 2157 1154 883 |
| 975.4 | -36.10 | -1.73 | -9.11 | – – – |
| 990.4 | -1.03 | 0.30 | 0.04 | – 541 195 |
| 1005.4 | 0.49 | 0.92 | 0.69 | 704 962 835 |
| 1020.4 | 1.11 | 1.27 | 1.05 | 1075 1151 1046 |
| 1035.4 | 1.47 | 1.52 | 1.31 | 1256 1278 1185 |
| 1050.4 | 1.72 | 1.72 | 1.52 | 1379 1377 1293 |
| 1065.4 | 1.91 | 1.88 | 1.69 | 1473 1460 1383 |
| 1080.4 | 2.06 | 2.01 | 1.83 | 1552 1532 1462 |
| 1095.4 | 2.19 | 2.13 | 1.96 | 1621 1598 1533 |
| 1110.4 | 2.30 | 2.23 | 2.07 | 1684 1658 1598 |
| 1125.4 | 2.39 | 2.32 | 2.17 | 1741 1714 1659 |
| 1140.4 | 2.48 | 2.40 | 2.26 | 1796 1768 1716 |
| 1155.4 | 2.56 | 2.48 | 2.35 | 1847 1819 1770 |
| 1170.4 | 2.62 | 2.55 | 2.42 | 1896 1867 1822 |
| 1185.4 | 2.69 | 2.61 | 2.49 | 1943 1915 1872 |
| 1200.4 | 2.75 | 2.67 | 2.56 | 1989 1960 1920 |
| 1215.4 | 2.80 | 2.72 | 2.62 | 2034 2005 1966 |
| 1230.4 | 2.85 | 2.77 | 2.67 | 2077 2048 2012 |
| 1245.4 | 2.90 | 2.82 | 2.73 | 2120 2091 2056 |

Where some of the whole tensor's principal values are negative and others positive the crystal is hyperbolic, and guides light on cones. These are the ranges over which the number of negative values stays the same, leaving out those narrower than 3 cm⁻¹:

| From (cm⁻¹) | To (cm⁻¹) | Signs |
| --- | --- | --- |
| 211 | 217 | one principal value negative |
| 228 | 235 | one principal value negative |
| 238 | 243 | one principal value negative |
| 249 | 252 | one principal value negative |
| 253 | 257 | one principal value negative |
| 263 | 267 | one principal value negative |
| 269 | 273 | one principal value negative |
| 276 | 282 | one principal value negative |
| 286 | 290 | one principal value negative |
| 309 | 312 | two negative |
| 320 | 327 | one principal value negative |
| 331 | 334 | two negative |
| 351 | 357 | one principal value negative |
| 374 | 379 | one principal value negative |
| 390 | 396 | one principal value negative |
| 405 | 415 | one principal value negative |
| 415 | 419 | one principal value negative |
| 421 | 429 | one principal value negative |
| 429 | 433 | two negative |
| 434 | 438 | two negative |
| 440 | 447 | two negative |
| 453 | 457 | two negative |
| 460 | 466 | two negative |
| 468 | 474 | two negative |
| 477 | 486 | one principal value negative |
| 497 | 501 | one principal value negative |
| 503 | 512 | two negative |
| 512 | 515 | one principal value negative |
| 518 | 521 | one principal value negative |
| 524 | 528 | one principal value negative |
| 541 | 546 | one principal value negative |
| 548 | 568 | one principal value negative |
| 570 | 580 | one principal value negative |
| 582 | 589 | one principal value negative |
| 589 | 600 | two negative |
| 600 | 606 | one principal value negative |
| 607 | 612 | one principal value negative |
| 620 | 636 | one principal value negative |
| 636 | 653 | two negative |
| 654 | 678 | two negative |
| 678 | 691 | two negative |
| 691 | 697 | one principal value negative |
| 697 | 707 | two negative |
| 708 | 713 | one principal value negative |
| 713 | 722 | two negative |
| 722 | 726 | one principal value negative |
| 729 | 739 | one principal value negative |
| 742 | 750 | one principal value negative |
| 750 | 755 | one principal value negative |
| 757 | 778 | one principal value negative |
| 794 | 804 | one principal value negative |
| 804 | 811 | two negative |
| 811 | 835 | one principal value negative |
| 835 | 839 | two negative |
| 839 | 846 | one principal value negative |
| 847 | 858 | one principal value negative |
| 874 | 894 | one principal value negative |
| 894 | 897 | two negative |
| 897 | 918 | one principal value negative |
| 920 | 926 | one principal value negative |
| 931 | 956 | one principal value negative |
| 968 | 974 | one principal value negative |
| 975 | 1002 | two negative |

A flat face binds a surface polariton near where ε rises through −1, and a small sphere resonates where it rises through −2. Taking each axis as if it were isotropic, and leaving out crossings that lie within 1 cm⁻¹ of a mode with strength along that axis:

| Axis | ε = −1 (cm⁻¹) | ε = −2 (cm⁻¹) |
| --- | --- | --- |
| x | 66, 107, 181, 213, 229, 247, 251, 280, 288, 293, 312, 356, 359, 377, 385, 387, 423, 433, 438, 441, 467, 473, 483, 497, 511, 517, 525, 531, 558, 563, 575, 582, 596, 612, 626, 674, 685, 705, 717, 727, 743, 762, 796, 807, 837, 852, 896, 950, 969, 991 | 66, 107, 181, 213, 229, 247, 251, 280, 288, 293, 312, 356, 358, 377, 385, 387, 418, 423, 433, 438, 441, 466, 472, 483, 497, 510, 517, 525, 531, 537, 557, 563, 574, 582, 595, 611, 626, 670, 681, 716, 742, 760, 795, 806, 837, 851, 895, 950, 969, 986 |
| y | 101, 107, 214, 229, 240, 256, 265, 286, 291, 312, 322, 333, 354, 376, 380, 393, 408, 426, 438, 441, 448, 459, 478, 513, 520, 524, 542, 549, 563, 576, 583, 596, 609, 627, 655, 686, 706, 740, 758, 800, 823, 837, 847, 889, 936, 952, 957, 978 | 101, 107, 214, 229, 240, 256, 265, 269, 286, 291, 312, 322, 333, 345, 353, 375, 380, 393, 407, 425, 438, 441, 448, 458, 513, 520, 524, 531, 541, 563, 575, 582, 595, 609, 626, 651, 685, 704, 740, 799, 819, 836, 885, 935, 951, 957 |
| z | 142, 197, 212, 229, 242, 288, 310, 324, 353, 377, 394, 407, 417, 433, 441, 449, 456, 466, 470, 480, 494, 499, 505, 524, 530, 539, 565, 609, 631, 652, 688, 715, 742, 759, 801, 839, 849, 891, 913, 921, 941, 969, 981 | 142, 197, 212, 226, 229, 241, 288, 310, 324, 353, 377, 394, 407, 417, 433, 441, 449, 455, 466, 469, 479, 494, 498, 504, 524, 529, 565, 609, 631, 652, 675, 682, 715, 741, 758, 800, 838, 849, 890, 908, 937, 979 |

With a break of under 0.5 cm⁻¹ taken as none, the widest band in which ε is under −1 is 636.1–674.2 cm⁻¹ along x, 804.2–823.1 cm⁻¹ along y and 653.5–676.9 cm⁻¹ along z. Such a band can end within 1 cm⁻¹ of a mode, and so at a crossing that the table leaves out.

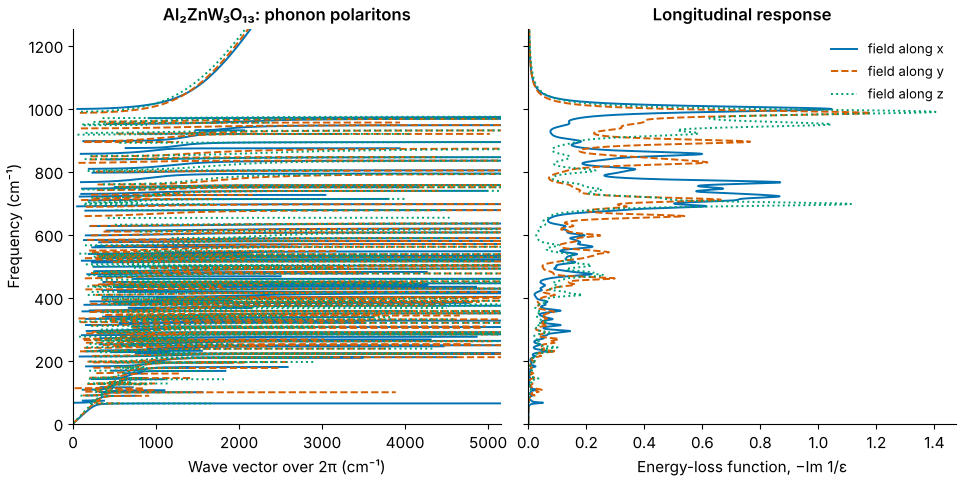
Left: the dispersion of light in polymorph F2 of Al2ZnW3O13, without damping, for a field along each Cartesian axis. No wave travels where a curve is missing. Right: the energy-loss function with the assumed widths, which peaks at the longitudinal frequencies.

The widest ranges over which it is hyperbolic without a break, on a grid with steps of 0.21 cm⁻¹, are 678–750, 794–858 and 620–678 cm⁻¹.
